# Inelastic neutron scattering: La2GaCu10Si5Sb6, polymorph F1-2

La2GaCu10Si5Sb6 is treated as an alloy, with no charges.

The phonons here are calculated in the learned interatomic potential that was used for the structure search.

A neutron that creates a phonon loses that phonon's energy, so the scattering at each momentum transfer Q maps the spectrum. For one mode of angular frequency ω and eigenvector e, the strength is |Σ b·exp(−Q·U·Q/2)·(Q·e)/√m|²·(n + 1)·ħ/(2ω). Σ runs over the primitive cell's N atoms, b is the natural element's coherent scattering length in pymatgen's table, U the atom's mean square displacement, m its mass and n the mode's occupation. The dynamical matrix is taken at Q with the atoms' positions in its phases, so e already holds the phase factor through which the atoms interfere. S(Q, E) is the sum of the strengths in an energy bin, averaged over the directions of Q, and divided by N and by the bin's width. Modes under 0.1 THz are left out.

## Polymorph F1-2

The phonons are the learned potential's, from a supercell of 2400 atoms. In each of 40 shells of Q, 0.25 1/Å thick, 100 vectors were drawn at random. The table gives S(Q, E) in thousandths of fm² per meV and atom, averaged over ranges of Q in 1/Å. Empty rows are skipped. Below the optical modes the scattering comes from few of the vectors, and is the least sure. Warming fills the low modes, but its thermal factor also weakens every one-phonon line, so the warm spectrum can lie under the cold one at high energies.

| Energy (meV) | 20 K, Q 0 to 2 | 20 K, Q 2 to 4 | 20 K, Q 4 to 6 | 20 K, Q 6 to 8 | 20 K, Q 8 to 10 | 300 K, Q 2 to 10 |
| --- | --- | --- | --- | --- | --- | --- |
| 0.0 to 1.3 | 0.1 | 0.9 | 0.7 | 1.8 | 11.5 | 24.7 |
| 1.3 to 2.6 | 0.1 | 6.3 | 12.8 | 10.2 | 53.9 | 123.8 |
| 2.6 to 3.9 | 0.3 | 7.2 | 14.2 | 36.8 | 60.0 | 138.4 |
| 3.9 to 5.2 | 0.6 | 18.3 | 41.4 | 67.1 | 123.1 | 236.3 |
| 5.2 to 6.5 | 1.8 | 42.6 | 98.9 | 182.2 | 272.3 | 451.4 |
| 6.5 to 7.8 | 1.7 | 36.6 | 96.2 | 169.1 | 260.2 | 369.1 |
| 7.8 to 9.1 | 2.4 | 51.0 | 123.8 | 227.3 | 341.4 | 432.7 |
| 9.1 to 10.4 | 2.2 | 42.2 | 105.0 | 191.7 | 284.1 | 327.5 |
| 10.4 to 11.7 | 2.7 | 46.0 | 113.4 | 203.1 | 310.6 | 321.3 |
| 11.7 to 12.9 | 2.9 | 43.9 | 114.7 | 196.2 | 306.0 | 290.1 |
| 12.9 to 14.2 | 3.6 | 48.8 | 123.2 | 224.1 | 340.7 | 303.0 |
| 14.2 to 15.5 | 3.7 | 44.8 | 113.6 | 201.5 | 319.5 | 262.1 |
| 15.5 to 16.8 | 3.8 | 41.0 | 100.5 | 187.1 | 286.0 | 221.7 |
| 16.8 to 18.1 | 4.1 | 35.4 | 88.1 | 162.1 | 256.8 | 183.8 |
| 18.1 to 19.4 | 4.3 | 31.3 | 80.4 | 147.2 | 226.3 | 157.9 |
| 19.4 to 20.7 | 5.0 | 30.3 | 78.2 | 142.3 | 223.9 | 146.3 |
| 20.7 to 22.0 | 4.1 | 22.9 | 59.1 | 110.1 | 167.6 | 107.7 |
| 22.0 to 23.3 | 4.0 | 18.2 | 47.9 | 92.8 | 147.4 | 87.8 |
| 23.3 to 24.6 | 3.5 | 14.5 | 39.6 | 74.8 | 114.9 | 68.2 |
| 24.6 to 25.9 | 2.9 | 11.0 | 28.7 | 56.2 | 89.1 | 50.8 |
| 25.9 to 27.2 | 2.7 | 9.6 | 27.5 | 52.0 | 84.8 | 46.0 |
| 27.2 to 28.5 | 0.9 | 3.7 | 10.9 | 19.8 | 29.9 | 17.5 |
| 28.5 to 29.8 | 1.9 | 7.4 | 21.6 | 42.7 | 63.7 | 34.6 |
| 29.8 to 31.1 | 0.5 | 2.8 | 7.0 | 13.6 | 21.1 | 11.8 |
| 31.1 to 32.4 | 0.7 | 2.8 | 8.3 | 16.8 | 24.4 | 13.6 |
| 32.4 to 33.7 | 0.6 | 2.7 | 7.6 | 14.3 | 21.0 | 11.7 |
| 33.7 to 35.0 | 0.4 | 1.9 | 4.9 | 10.5 | 15.5 | 8.2 |
| 35.0 to 36.3 | 0.4 | 1.6 | 4.5 | 9.5 | 14.0 | 7.4 |
| 36.3 to 37.6 | 0.8 | 2.6 | 7.9 | 14.3 | 21.9 | 11.2 |
| 37.6 to 38.8 | 0.6 | 2.3 | 7.1 | 13.2 | 19.3 | 9.8 |
| 38.8 to 40.1 | 0.9 | 2.6 | 8.4 | 14.7 | 22.2 | 11.3 |
| 40.1 to 41.4 | 1.2 | 3.7 | 12.1 | 22.6 | 34.1 | 16.8 |
| 41.4 to 42.7 | 1.0 | 2.5 | 8.5 | 16.3 | 24.7 | 12.2 |
| 42.7 to 44.0 | 0.8 | 2.5 | 8.3 | 15.9 | 23.2 | 11.5 |
| 45.3 to 46.6 | 0.1 | 0.1 | 0.2 | 0.8 | 1.0 | 0.5 |
| 46.6 to 47.9 | 0.4 | 1.5 | 4.2 | 7.6 | 10.7 | 5.5 |
| 47.9 to 49.2 | 0.5 | 1.6 | 5.3 | 10.5 | 13.9 | 7.0 |
| 49.2 to 50.5 | 0.4 | 1.3 | 3.8 | 7.3 | 10.1 | 5.0 |

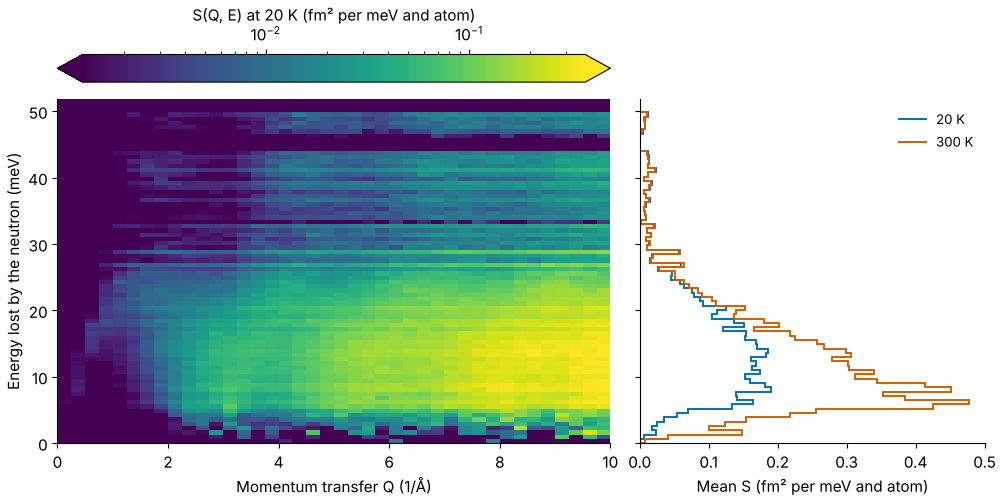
The coherent one-phonon scattering by a powder of F1-2 at 20 K (left, on a logarithmic scale), and its mean over Q from 2 to 10 1/Å at two temperatures (right). The speckle comes from sampling 100 vectors in each shell of Q.

These are the peaks of the mean spectrum at 20 K. A peak is a bin, 0.65 meV wide, that stands over three combined standard errors above the dip between it and any higher one. The search starts after the first bin that lies wholly above 0.1 THz, and at most the ten highest are listed.

| Energy (meV) | THz | S (fm² per meV and atom) | Standard error of S over ten batches of directions |
| --- | --- | --- | --- |
| 6.2 | 1.49 | 0.1642 | ±0.0035 |
| 8.1 | 1.96 | 0.1899 | ±0.0028 |
| 10.7 | 2.58 | 0.1738 | ±0.0028 |
| 13.9 | 3.37 | 0.1855 | ±0.0029 |
| 17.8 | 4.31 | 0.1506 | ±0.0020 |
| 20.4 | 4.93 | 0.1253 | ±0.0011 |
| 26.9 | 6.50 | 0.0603 | ±0.0011 |
| 28.8 | 6.97 | 0.0573 | ±0.0013 |
| 32.7 | 7.91 | 0.0213 | ±0.0008 |
| 41.1 | 9.94 | 0.0241 | ±0.0005 |

## Limits

The bars cover the sampling alone. Incoherent scattering, absorption, scattering by several phonons and the modes' widths are left out, as is which Q and E an instrument can reach.
